# Isotope shifts of the vibrations: Y2Si3Se3F30, polymorph F2

The nominal charges in Y2Si3Se3F30 are Y +3, Si +4, Se +4 and F -1.

The state of this polymorph that was run is F2-1.

The modes are from r²SCAN+rVV10, in our DFT code.

Changing an isotope changes the masses and leaves the force constants alone, so the shifts show which atoms each line belongs to. The dynamical matrix was built again from the force constants that were calculated for the vibrations at Γ, with each of the elements below in turn given another mass, and modes were paired by the overlap of their eigenvectors. A star marks a pair whose squared overlap is under 0.7, where the new mass mixes neighbouring modes and the shift means little. The masses are physical constants.

| Element | Usual mass (amu) | Substituted mass (amu) |
| --- | --- | --- |
| Si | 28.085 | 29.974 |
| Se | 78.971 | 81.917 |

| cm⁻¹ | Symmetry | Si's share (%), and shift with ³⁰Si (cm⁻¹) | Se's share (%), and shift with ⁸²Se (cm⁻¹) |
| --- | --- | --- | --- |
| 32.4 | A | 6, -0.07 | 17, -0.10 |
| 38.5 | A | 4, -0.06 | 19, -0.14 |
| 42.6 | A | 7, -0.09 | 21, -0.16 |
| 47.2 | A | 4, -0.07 | 30, -0.26 |
| 55.1 | A | 6, -0.11 | 24, -0.24 |
| 58.4 | A | 7, -0.14 | 13, -0.14 |
| 61.7 | A | 4, -0.08 | 11, -0.13 |
| 63.9 | A | 6, -0.13 | 16, -0.19 |
| 67.4 | A | 7, -0.16 | 9, -0.11 |
| 75.0 | A | 4, -0.10 | 21, -0.30 |
| 77.7 | A | 3, -0.07 | 16, -0.23 |
| 79.5 | A | 2, -0.04 | 39, -0.56 |
| 81.9 | A | 7, -0.20 | 13, -0.19 |
| 89.8 | A | 6, -0.19 | 22, -0.36 |
| 101.4 | A | 4, -0.14 | 10, -0.19 |
| 103.5 | A | 5, -0.17 | 8, -0.17 |
| 104.9 | A | 3, -0.12 | 16, -0.29 |
| 108.0 | A | 3, -0.11 | 12, -0.24 |
| 112.7 | A | 4, -0.13 | 5, -0.11 |
| 117.9 | A | 6, -0.25 | 6, -0.14 |
| 118.3 | A | 3, -0.09 | 14, -0.28 |
| 124.6 | A | 5, -0.22 | 14, -0.31 |
| 128.3 | A | 2, -0.10 | 12, -0.27 |
| 130.7 | A | 4, -0.19 | 10, -0.24 |
| 135.1 | A | 2, -0.09 | 10, -0.24 |
| 138.4 | A | 3, -0.15 | 13, -0.32 |
| 141.2 | A | 6, -0.26 | 7, -0.19 |
| 145.8 | A | 2, -0.12 | 4, -0.11 |
| 149.7 | A | 2, -0.08 | 5, -0.13 |
| 157.2 | A | 5, -0.28 | 11, -0.31 |
| 162.0 | A | 1, -0.03 | 4, -0.13 |
| 167.1 | A | 3, -0.20 | 4, -0.11 |
| 169.6 | A | 5, -0.30 | 3, -0.09 |
| 175.9 | A | 3, -0.21 | 9, -0.28 |
| 179.3 | A | 8, -0.48 | 6, -0.20 |
| 193.6 | A | 3, -0.16 | 4, -0.16 |
| 199.0 | A | 4, -0.26 | 1, -0.05 |
| 203.5 | A | 2, -0.15 | 5, -0.17 |
| 208.7 | A | 1, -0.10 | 5, -0.19 |
| 214.3 | A | 3, -0.19 | 3, -0.12 |
| 221.0 | A | 3, -0.19 | 8, -0.34 |
| 226.5 | A | 1, -0.06 | 3, -0.14 |
| 237.5 | A | 1, -0.04 | 7, -0.33 |
| 241.2 | A | 1, -0.05 | 9, -0.40 |
| 253.6 | A | 0, -0.02 | 5, -0.25 |
| 261.5 | A | 0, -0.04 | 2, -0.11 |
| 263.3 | A | 1, -0.05 | 2, -0.11 |
| 269.2 | A | 0, -0.02 | 3, -0.16 |
| 270.0 | A | 1, -0.05 | 1, -0.07 |
| 274.4 | A | 0, -0.03 | 6, -0.30 |
| 280.8 | A | 0, -0.03 | 2, -0.08 |
| 285.9 | A | 0, -0.01 | 4, -0.21 |
| 292.7 | A | 1, -0.08 | 1, -0.05 |
| 297.7 | A | 0, -0.04 | 1, -0.03 |
| 302.1 | A | 0, -0.05 | 1, -0.04 |
| 306.0 | A | 1, -0.13 | 7, -0.39 |
| 318.8 | A | 1, -0.08 | 5, -0.27 |
| 324.8 | A | 2, -0.27 | 8, -0.50 |
| 328.1 | A | 1, -0.07 | 3, -0.21 |
| 329.9 | A | 2, -0.20 | 10, -0.55 |
| 335.9 | A | 1, -0.06 | 13, -0.83 |
| 337.4 | A | 1, -0.08 | 12, -0.71 |
| 343.2 | A | 2, -0.21 | 11, -0.70 |
| 356.5 | A | 4, -0.55 | 13, -0.86 |
| 363.0 | A | 4, -0.67 | 5, -0.36 |
| 367.6 | A | 16, -1.99 | 1, -0.10 |
| 370.5 | A | 4, -0.46 | 6, -0.39 |
| 375.8 | A | 2, -0.22 | 15, -1.03 |
| 381.0 | A | 7, -1.02 | 5, -0.35 |
| 383.6 | A | 8, -0.99 | 4, -0.26 |
| 385.4 | A | 7, -0.78 | 2, -0.15 |
| 387.8 | A | 0, -0.05 | 0, -0.03 |
| 390.4 | A | 1, -0.08 | 3, -0.24 |
| 393.2 | A | 7, -0.74 | 3, -0.18 |
| 401.0 | A | 1, -0.12 | 1, -0.07 |
| 405.9 | A | 1, -0.20 | 2, -0.12 |
| 412.2 | A | 1, -0.19 | 1, -0.09 |
| 426.3 | A | 0, -0.06 | 0, -0.02 |
| 433.4 | A | 1, -0.20 | 0, -0.01 |
| 449.0 | A | 3, -0.45 | 0, -0.04 |
| 470.0 | A | 16, -2.50 | 0, -0.01 |
| 472.5 | A | 13, -2.19 | 0, 0.00 |
| 485.4 | A | 13, -2.18 | 0, -0.01 |
| 490.6 | A | 16, -2.56 | 0, -0.01 |
| 498.4 | A | 24, -4.18 | 0, 0.00 |
| 505.8 | A | 2, -0.11 | 0, 0.00 |
| 507.1 | A | 14, -2.51 | 0, 0.00 |
| 514.6 | A | 10, -1.72 | 0, -0.01 |
| 528.4 | A | 11, -1.79 | 0, -0.01 |
| 558.0 | A | 2, -0.40 | 0, -0.01 |
| 614.6 | A | 0, -0.03 | 18, -1.95 |
| 629.0 | A | 1, -0.16 | 18, -2.04 |
| 655.3 | A | 1, -0.28 | 18, -2.13 |
| 663.6 | A | 16, -4.64 | 9, -1.18 |
| 670.5 | A | 4, -1.15* | 14, -1.77 |
| 672.9 | A | 13, -2.15* | 13, -1.44 |
| 685.7 | A | 10, -3.88 | 1, -0.06 |
| 693.7 | A | 19, -3.85 | 7, -0.98 |
| 699.2 | A | 19, -4.64* | 10, -1.19 |
| 706.6 | A | 36, -5.69 | 4, -0.54 |
| 714.2 | A | 9, 0.50* | 17, -2.14 |
| 723.3 | A | 53, -14.08* | 2, -0.26 |
| 727.8 | A | 11, -6.13* | 16, -2.10 |
| 737.0 | A | 25, -6.75* | 11, -1.80 |
| 739.1 | A | 27, -1.42* | 11, -0.98 |
| 772.5 | A | 53, -12.69 | 3, -0.35 |
| 786.3 | A | 1, 0.21 | 0, -0.01 |
| 793.4 | A | 53, -13.59 | 3, -0.37 |
| 975.3 | A | 49, -15.28 | 0, -0.02 |
| 1013.6 | A | 50, -16.12 | 0, -0.02 |
| 1034.2 | A | 50, -16.42 | 0, 0.00 |

For a small change of mass, or a mode that the element dominates, and unless the mode mixes with a near one of its own symmetry, a shift is close to ω[√(1 − s(1 − m/m′)) − 1], where m and m′ are the two masses and s is the element's share of the kinetic energy. That is exact for a diatomic molecule, and for any mode to first order in the change of mass. For the mode at 1034 cm⁻¹ (A) with ³⁰Si that is 1034.2 × [√(1 − 0.501 × 0.0630) − 1] = -16.46 cm⁻¹, against -16.42 from the whole matrix. The shifts are harmonic, and leave out the change of volume and the disorder of a mixture of isotopes.

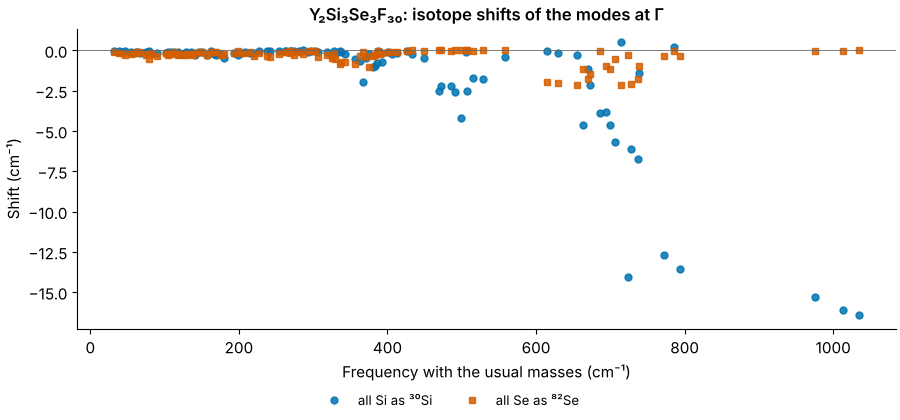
How far each real mode at Γ of polymorph F2 of Y2Si3Se3F30 moves when all atoms of one element are given another isotope's mass.
